# Isotope shifts of the vibrations: K3Np5Br28, polymorph S101

The nominal charges in K3Np5Br28 are K +1, Np +5 and Br -1.

The modes are from r²SCAN+rVV10 with a Hubbard U of 3.54 eV on Np, in our DFT code. The log of the vibrations tells of the spins and the U. The force constants give a real mode at 10.8 cm⁻¹ (A), and freezing it in gives 10.8 cm⁻¹ at the usual settings, 5.7i cm⁻¹ on the finer k-mesh and 10.8 cm⁻¹ at the higher cutoff. Its tests and its noise come to 16.5 cm⁻¹ in quadrature, which is at least the size of its frequency, so it has no error bar. As it comes out both real and imaginary, these runs don't settle whether the structure is stable along it. With a gap of only 0.30 eV on the 5×3×3 k-mesh, the forces can be sensitive to how the levels near the Fermi energy are sampled, which may be why the mesh matters so much.

Changing an isotope changes the masses and leaves the force constants alone, so the shifts show which atoms each line belongs to. The dynamical matrix was built again from the force constants that were calculated for the vibrations at Γ, with each of the elements below in turn given another mass, and modes were paired by the overlap of their eigenvectors. A star marks a pair whose squared overlap is under 0.7, where the new mass mixes neighbouring modes and the shift means little. The masses are physical constants.

| Element | Usual mass (amu) | Substituted mass (amu) |
| --- | --- | --- |
| K | 39.098 | 40.962 |
| Br | 79.904 | 80.916 |

| cm⁻¹ | Symmetry | K's share (%), and shift with ⁴¹K (cm⁻¹) | Br's share (%), and shift with ⁸¹Br (cm⁻¹) |
| --- | --- | --- | --- |
| 10.8 | A | 8, -0.02 | 80, -0.05 |
| 16.1 | A | 6, -0.02 | 69, -0.07 |
| 17.6 | A | 1, 0.00 | 62, -0.07 |
| 18.5 | A | 5, -0.02 | 64, -0.07 |
| 20.2 | A | 7, -0.04 | 64, -0.08 |
| 22.8 | A | 3, -0.02 | 73, -0.10 |
| 23.6 | A | 5, -0.03 | 68, -0.10 |
| 24.6 | A | 8, -0.05 | 67, -0.10 |
| 25.3 | A | 6, -0.03 | 68, -0.11 |
| 27.2 | A | 3, -0.02 | 87, -0.15 |
| 28.4 | A | 5, -0.03 | 86, -0.15 |
| 30.4 | A | 8, -0.06 | 81, -0.16 |
| 32.1 | A | 3, -0.03 | 89, -0.18 |
| 33.2 | A | 8, -0.06 | 72, -0.15 |
| 34.2 | A | 15, -0.12 | 72, -0.15 |
| 35.6 | A | 3, -0.03 | 75, -0.17 |
| 36.6 | A | 5, -0.04 | 79, -0.18 |
| 38.4 | A | 4, -0.04 | 73, -0.18 |
| 39.4 | A | 5, -0.04 | 78, -0.19 |
| 40.1 | A | 6, -0.06 | 87, -0.22 |
| 41.2 | A | 6, -0.06 | 76, -0.20 |
| 43.1 | A | 3, -0.03 | 85, -0.23 |
| 44.0 | A | 4, -0.04 | 82, -0.23 |
| 45.4 | A | 2, -0.02 | 85, -0.24 |
| 45.9 | A | 4, -0.04 | 87, -0.25 |
| 48.0 | A | 2, -0.03 | 89, -0.27 |
| 49.7 | A | 2, -0.02 | 84, -0.26 |
| 50.9 | A | 4, -0.05 | 88, -0.28 |
| 52.0 | A | 10, -0.13 | 85, -0.28 |
| 52.7 | A | 2, -0.03 | 89, -0.29 |
| 53.1 | A | 2, -0.03 | 81, -0.27 |
| 53.6 | A | 4, -0.05 | 86, -0.29 |
| 54.5 | A | 2, -0.03 | 91, -0.31 |
| 55.0 | A | 3, -0.04 | 86, -0.30 |
| 56.1 | A | 3, -0.05 | 83, -0.29 |
| 56.3 | A | 6, -0.08 | 85, -0.30 |
| 57.6 | A | 6, -0.09 | 82, -0.30 |
| 58.2 | A | 4, -0.05 | 86, -0.32 |
| 59.0 | A | 2, -0.03 | 91, -0.34 |
| 60.0 | A | 2, -0.04 | 91, -0.34 |
| 60.4 | A | 7, -0.10 | 90, -0.34 |
| 62.5 | A | 1, -0.02 | 89, -0.35 |
| 64.3 | A | 3, -0.05 | 84, -0.34 |
| 65.6 | A | 11, -0.19 | 72, -0.30 |
| 66.7 | A | 5, -0.07 | 86, -0.36 |
| 67.3 | A | 3, -0.04 | 89, -0.38 |
| 68.3 | A | 7, -0.16 | 84, -0.36 |
| 69.0 | A | 18, -0.27 | 72, -0.31 |
| 70.9 | A | 11, -0.19 | 76, -0.34 |
| 71.3 | A | 14, -0.24 | 82, -0.37 |
| 72.1 | A | 12, -0.20 | 75, -0.34 |
| 72.7 | A | 3, -0.06 | 85, -0.39 |
| 74.4 | A | 18, -0.31 | 77, -0.36 |
| 75.6 | A | 3, -0.04 | 87, -0.41 |
| 76.0 | A | 10, -0.19 | 80, -0.39 |
| 76.2 | A | 5, -0.08 | 85, -0.40 |
| 78.9 | A | 7, -0.17 | 89, -0.45 |
| 79.1 | A | 8, -0.12 | 80, -0.39 |
| 81.2 | A | 22, -0.49 | 70, -0.36 |
| 83.0 | A | 13, -0.25 | 83, -0.43 |
| 84.0 | A | 22, -0.42 | 70, -0.41* |
| 84.1 | A | 11, -0.16 | 86, -0.42* |
| 86.4 | A | 20, -0.39 | 75, -0.41 |
| 89.1 | A | 14, -0.32 | 72, -0.40 |
| 90.7 | A | 31, -0.64 | 67, -0.38 |
| 94.4 | A | 49, -1.04 | 45, -0.27 |
| 97.2 | A | 23, -0.47 | 77, -0.46 |
| 98.0 | A | 43, -0.93 | 55, -0.34 |
| 99.7 | A | 2, -0.04 | 95, -0.59 |
| 115.8 | A | 19, -0.22* | 79, -0.60 |
| 116.5 | A | 57, -1.90* | 42, -0.29 |
| 120.7 | A | 46, -1.26 | 51, -0.39 |
| 123.5 | A | 10, -0.19 | 85, -0.65 |
| 124.1 | A | 3, -0.07 | 91, -0.71 |
| 127.2 | A | 1, 0.07 | 93, -0.74 |
| 129.1 | A | 69, -2.19 | 30, -0.24 |
| 132.4 | A | 1, -0.03 | 92, -0.77 |
| 137.5 | A | 6, -0.19 | 86, -0.74 |
| 138.2 | A | 1, -0.05 | 92, -0.80 |
| 140.5 | A | 3, -0.13 | 88, -0.78 |
| 141.4 | A | 5, -0.15 | 88, -0.78 |
| 142.1 | A | 1, -0.03 | 80, -0.71 |
| 145.8 | A | 2, -0.09 | 89, -0.81 |
| 148.2 | A | 2, -0.07 | 94, -0.87 |
| 150.7 | A | 12, 0.38* | 82, -0.80 |
| 152.0 | A | 51, -2.54* | 45, -0.40 |
| 162.5 | A | 8, -0.24 | 66, -0.68 |
| 164.2 | A | 2, -0.07 | 79, -0.82 |
| 168.6 | A | 1, -0.03 | 84, -0.89 |
| 172.1 | A | 0, -0.01 | 88, -0.95 |
| 173.6 | A | 2, -0.06 | 81, -0.88 |
| 184.6 | A | 0, -0.01 | 74, -0.86 |
| 186.8 | A | 0, 0.00 | 79, -0.93 |
| 188.4 | A | 1, -0.02 | 76, -0.89 |
| 189.5 | A | 0, -0.01 | 69, -0.82 |
| 191.1 | A | 0, -0.02 | 68, -0.81 |
| 193.1 | A | 0, 0.00 | 76, -0.92 |
| 195.2 | A | 1, -0.03 | 78, -0.95 |
| 196.9 | A | 0, -0.01 | 79, -0.98 |
| 198.1 | A | 0, -0.01 | 77, -0.95 |
| 201.0 | A | 0, -0.01 | 75, -0.94 |
| 202.8 | A | 1, -0.03 | 66, -0.84 |
| 203.8 | A | 0, -0.02 | 67, -0.85 |
| 209.7 | A | 0, -0.01 | 69, -0.90 |
| 219.7 | A | 0, 0.00 | 68, -0.93 |

For a small change of mass, or a mode that the element dominates, and unless the mode mixes with a near one of its own symmetry, a shift is close to ω[√(1 − s(1 − m/m′)) − 1], where m and m′ are the two masses and s is the element's share of the kinetic energy. That is exact for a diatomic molecule, and for any mode to first order in the change of mass. For the mode at 129 cm⁻¹ (A) with ⁴¹K that is 129.1 × [√(1 − 0.693 × 0.0455) − 1] = -2.05 cm⁻¹, against -2.19 from the whole matrix. The shifts are harmonic, and leave out the change of volume and the disorder of a mixture of isotopes.

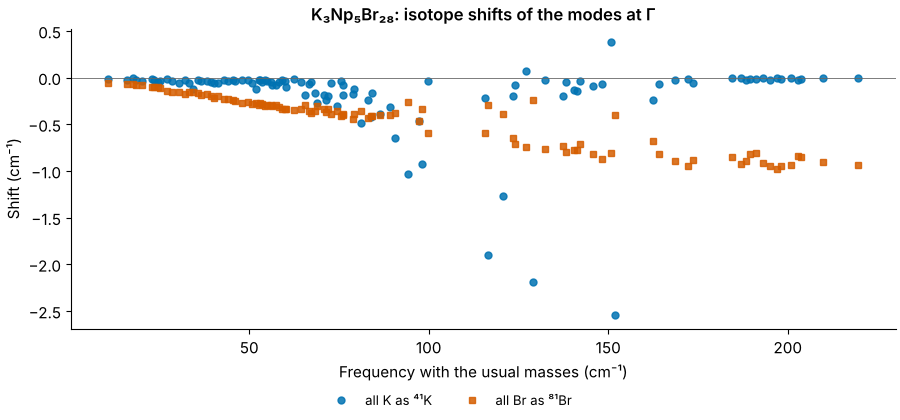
How far each real mode at Γ of polymorph S101 of K3Np5Br28 moves when all atoms of one element are given another isotope's mass.
